# Bound pairs of defects: KEr3Te3Br18Cl4, polymorph F1

The nominal charges in KEr3Te3Br18Cl4 are K +1, Er +3, Te +4, Br -1 and Cl -1.

Defects of opposite charge attract, and two antisites that undo each other can sit side by side. So the cheapest neutral exchanges or pairs of vacancies were put in one cell and relaxed, the first on its chosen site and the second on the nearest site of its kind. A vacancy near its own interstitial wasn't tried. Such a pair may heal, but where it doesn't it can be much cheaper than the two apart. Such a cell is neutral, but its dipole still meets its images. That is taken away as for two point charges, of the size that the two have when apart, in the static permittivity, and half of it joins the error bar, taken at their nominal charges if those are larger.

The supercell of 116 atoms, the settings of VASP's r²SCAN+rVV10, the formation energy and the crystal's chemical potentials are those of the native point defects. There the perfect cell's energy was −1911.7974 eV, and HSE06's band edges gave E_v = −0.718 eV and a gap of 2.92 eV.

## The Br-on-Cl antisite with the Cl-on-Br antisite

The two sites are 3.70 Å apart in the perfect crystal. VASP printed this energy after each step of the relaxation, in eV, and then these last iterations.

```
   1 F= -.19112786E+04 E0= -.19112786E+04  d E =-.136330E-16
   1 F= -.19115499E+04 E0= -.19115499E+04  d E =-.191155E+04
   2 F= -.19115894E+04 E0= -.19115894E+04  d E =-.191159E+04
   3 F= -.19116174E+04 E0= -.19116174E+04  d E =-.191162E+04
   4 F= -.19116231E+04 E0= -.19116231E+04  d E =-.191162E+04
   5 F= -.19116297E+04 E0= -.19116297E+04  d E =-.191163E+04
   6 F= -.19115873E+04 E0= -.19115873E+04  d E =-.191159E+04
   7 F= -.19116329E+04 E0= -.19116329E+04  d E =-.191163E+04
   8 F= -.19116318E+04 E0= -.19116318E+04  d E =-.191163E+04
   9 F= -.19116288E+04 E0= -.19116288E+04  d E =-.191163E+04
  10 F= -.19114474E+04 E0= -.19114474E+04  d E =-.191145E+04
  11 F= -.19116164E+04 E0= -.19116164E+04  d E =-.191162E+04
  12 F= -.19116288E+04 E0= -.19116288E+04  d E =-.191163E+04
   1 F= -.19116301E+04 E0= -.19116301E+04  d E =-.643731E-27

       N       E                     dE             d eps       ncg     rms          rms(c)
DAV:   1    -0.191163011310E+04   -0.19116E+04   -0.42528E-05   472   0.431E-02    0.192E-02
DAV:   2    -0.191163011501E+04   -0.19041E-05   -0.19031E-05   448   0.195E-02    0.107E-02
DAV:   3    -0.191163011626E+04   -0.12580E-05   -0.12476E-05   448   0.245E-02
   1 F= -.19116301E+04 E0= -.19116301E+04  d E =-.643731E-27

  free  energy   TOTEN  =     -1911.63011626 eV
  energy  without entropy=    -1911.63011626  energy(sigma->0) =    -1911.63011626
```

With the other k-point the same atoms gave this.

```
   1 F= -.19116184E+04 E0= -.19116184E+04  d E =-.620979E-13
```

Among the native defects, the two relaxed states gave these values.

| State | E_defect − E_perfect (eV) | Far atoms' constant (V) | E_corr (eV) | E_f against the pure elements, at E_F = 0 (eV) |
|---|---|---|---|---|
| Br-on-Cl antisite at 0 | −6.641 | 0.000 | 0.000 | 0.47 |
| Cl-on-Br antisite at 0 | 6.568 | 0.000 | 0.000 | −0.55 |

The pair's cell lies −1911.6301 − (−1911.7974) = 0.167 eV from the perfect one, and its largest force ended at 0.069 eV/Å. The relaxation and the second sampling of k took 158 min of wall time on 16 CPU cores. Far apart the two are cheapest at charges 0 and 0, where they cost (−6.641) + (0.000) + (6.568) + (0.000) = −0.073 eV, counting each one's difference and its correction. Their binding energy is −0.073 − (0.167) = −0.24 ± 0.02 eV, where a positive value means that they attract. The error bar covers the k-points, the corrections and the three relaxations, and leaves out strain between images and the functional. An exchange adds and removes nothing, so the pair costs 0.17 eV under any conditions.

## The Br vacancy with the K vacancy

The two sites are 3.30 Å apart in the perfect crystal. VASP printed this energy after each step of the relaxation, in eV, and then these last iterations.

```
   1 F= -.18878833E+04 E0= -.18878833E+04  d E =-.113235E-11
   1 F= -.18882144E+04 E0= -.18882144E+04  d E =-.188821E+04
   2 F= -.18883648E+04 E0= -.18883648E+04  d E =-.188836E+04
   3 F= -.18884061E+04 E0= -.18884061E+04  d E =-.188841E+04
   4 F= -.18884385E+04 E0= -.18884385E+04  d E =-.188844E+04
   5 F= -.18884672E+04 E0= -.18884672E+04  d E =-.188847E+04
   6 F= -.18884976E+04 E0= -.18884976E+04  d E =-.188850E+04
   7 F= -.18885158E+04 E0= -.18885158E+04  d E =-.188852E+04
   8 F= -.18885314E+04 E0= -.18885314E+04  d E =-.188853E+04
   9 F= -.18885446E+04 E0= -.18885446E+04  d E =-.188854E+04
  10 F= -.18885574E+04 E0= -.18885574E+04  d E =-.188856E+04
  11 F= -.18885649E+04 E0= -.18885649E+04  d E =-.188856E+04
  12 F= -.18885741E+04 E0= -.18885741E+04  d E =-.188857E+04
  13 F= -.18885785E+04 E0= -.18885785E+04  d E =-.188858E+04
  14 F= -.18885860E+04 E0= -.18885860E+04  d E =-.188859E+04
  15 F= -.18885918E+04 E0= -.18885918E+04  d E =-.188859E+04
  16 F= -.18886043E+04 E0= -.18886043E+04  d E =-.188860E+04
  17 F= -.18886125E+04 E0= -.18886125E+04  d E =-.188861E+04
  18 F= -.18886204E+04 E0= -.18886204E+04  d E =-.188862E+04
  19 F= -.18886271E+04 E0= -.18886271E+04  d E =-.188863E+04
  20 F= -.18886334E+04 E0= -.18886334E+04  d E =-.188863E+04
  21 F= -.18886416E+04 E0= -.18886416E+04  d E =-.188864E+04
  22 F= -.18886463E+04 E0= -.18886463E+04  d E =-.188865E+04
  23 F= -.18886510E+04 E0= -.18886510E+04  d E =-.188865E+04
  24 F= -.18886558E+04 E0= -.18886558E+04  d E =-.188866E+04
  25 F= -.18886656E+04 E0= -.18886656E+04  d E =-.188867E+04
  26 F= -.18886713E+04 E0= -.18886713E+04  d E =-.188867E+04
  27 F= -.18886754E+04 E0= -.18886754E+04  d E =-.188868E+04
  28 F= -.18886821E+04 E0= -.18886821E+04  d E =-.188868E+04
  29 F= -.18886883E+04 E0= -.18886883E+04  d E =-.188869E+04
  30 F= -.18886912E+04 E0= -.18886912E+04  d E =-.188869E+04
  31 F= -.18886961E+04 E0= -.18886961E+04  d E =-.188870E+04
  32 F= -.18886974E+04 E0= -.18886974E+04  d E =-.188870E+04
   1 F= -.18886991E+04 E0= -.18886991E+04  d E =-.124194E-18
   1 F= -.18886678E+04 E0= -.18886678E+04  d E =-.417431E-21
   1 F= -.18887009E+04 E0= -.18887009E+04  d E =-.474987E-19

       N       E                     dE             d eps       ncg     rms          rms(c)
...
DAV:   7    -0.188869205866E+04    0.74281E-01   -0.76935E-01  1352   0.144E+00    0.125E+00
DAV:   8    -0.188870018421E+04   -0.81256E-02   -0.14702E-01  1280   0.781E-01    0.134E+00
DAV:   9    -0.188869497296E+04    0.52112E-02   -0.53148E-02  1496   0.488E-01    0.638E-01
DAV:  10    -0.188869934119E+04   -0.43682E-02   -0.16807E-02  1400   0.224E-01    0.346E-01
DAV:  11    -0.188870076012E+04   -0.14189E-02   -0.27155E-03  1056   0.118E-01    0.177E-01
DAV:  12    -0.188870091252E+04   -0.15240E-03   -0.40224E-04   496   0.983E-02
   1 F= -.18887009E+04 E0= -.18887009E+04  d E =-.474987E-19

  free  energy   TOTEN  =     -1888.70091252 eV
  energy  without entropy=    -1888.70091252  energy(sigma->0) =    -1888.70091252
```

With the other k-point the same atoms gave this.

```
   1 F= -.18886424E+04 E0= -.18886424E+04  d E =-.209983E-23
```

Among the native defects, the two relaxed states gave these values.

| State | E_defect − E_perfect (eV) | Far atoms' constant (V) | E_corr (eV) | E_f against the pure elements, at E_F = 0 (eV) |
|---|---|---|---|---|
| Br vacancy at +1 | 12.867 | 0.082 | 0.071 | −0.84 |
| K vacancy at −1 | 10.362 | 0.019 | 0.173 | 5.54 |

The pair's cell lies −1888.7009 − (−1911.7974) = 23.096 eV from the perfect one, and its largest force ended at 0.038 eV/Å. The relaxation and the second sampling of k took 170 min of wall time on 16 CPU cores. Far apart the two are cheapest at charges +1 and −1, where they cost (12.867) + (0.071) + (10.362) + (0.173) = 23.473 eV, counting each one's difference and its correction. Two such point charges attract by 0.575 eV among their images and by 0.567 eV alone, so +0.009 eV is added to the pair's cell. Their binding energy is 23.473 − (23.105) = 0.37 ± 0.11 eV, where a positive value means that they attract. The error bar covers the k-points, the corrections and the three relaxations, and leaves out strain between images and the functional. With the removed atoms returned to their reservoirs, the pair costs 0.23 eV when Cl-rich and 0.23 eV when Cl-poor.

## The Er-on-Te antisite with the Te-on-Er antisite

The two sites are 4.11 Å apart in the perfect crystal. VASP printed this energy after each step of the relaxation, in eV, and then these last iterations.

```
   1 F= -.19104447E+04 E0= -.19104447E+04  d E =-.219432E-27
   1 F= -.19106483E+04 E0= -.19106483E+04  d E =-.191065E+04
   2 F= -.19108344E+04 E0= -.19108344E+04  d E =-.191083E+04
   3 F= -.19108642E+04 E0= -.19108642E+04  d E =-.191086E+04
   4 F= -.19108855E+04 E0= -.19108855E+04  d E =-.191089E+04
   5 F= -.19108921E+04 E0= -.19108921E+04  d E =-.191089E+04
   6 F= -.19108991E+04 E0= -.19108991E+04  d E =-.191090E+04
   7 F= -.19109031E+04 E0= -.19109031E+04  d E =-.191090E+04
   1 F= -.19109053E+04 E0= -.19109053E+04  d E =-.929601E-36
   1 F= -.19107960E+04 E0= -.19107960E+04  d E =-.653859E-16
   1 F= -.19109059E+04 E0= -.19109059E+04  d E =-.131202E-36
   1 F= -.19109113E+04 E0= -.19109113E+04  d E =-.553900E-11
   1 F= -.19109060E+04 E0= -.19109060E+04  d E =-.288591E-11
   1 F= -.19109171E+04 E0= -.19109171E+04  d E =-.571995E-13
   1 F= -.19105792E+04 E0= -.19105792E+04  d E =-.557288E-25
   1 F= -.19109175E+04 E0= -.19109175E+04  d E =-.755875E-16

       N       E                     dE             d eps       ncg     rms          rms(c)
...
DAV:  15    -0.191091728723E+04    0.11662E-02   -0.31756E-03   984   0.170E-01    0.400E-01
DAV:  16    -0.191091802104E+04   -0.73381E-03   -0.23883E-02  1416   0.248E-01    0.414E-01
DAV:  17    -0.191091779044E+04    0.23060E-03   -0.62282E-03  1168   0.145E-01    0.317E-01
DAV:  18    -0.191091748622E+04    0.30422E-03   -0.33408E-04   496   0.875E-02    0.245E-01
DAV:  19    -0.191091745603E+04    0.30189E-04   -0.61405E-03  1184   0.132E-01    0.114E-01
DAV:  20    -0.191091751830E+04   -0.62265E-04   -0.89381E-04   632   0.750E-02
   1 F= -.19109175E+04 E0= -.19109175E+04  d E =-.755875E-16

  free  energy   TOTEN  =     -1910.91751830 eV
  energy  without entropy=    -1910.91751830  energy(sigma->0) =    -1910.91751830
```

With the other k-point the same atoms gave this.

```
   1 F= -.19109063E+04 E0= -.19109063E+04  d E =-.170445E-17
```

Among the native defects, the two relaxed states gave these values.

| State | E_defect − E_perfect (eV) | Far atoms' constant (V) | E_corr (eV) | E_f against the pure elements, at E_F = 0 (eV) |
|---|---|---|---|---|
| Er-on-Te antisite at −1 | −14.371 | 0.055 | 0.209 | −5.03 |
| Te-on-Er antisite at +1 | 15.143 | −0.029 | 0.183 | 6.19 |

The pair's cell lies −1910.9175 − (−1911.7974) = 0.880 eV from the perfect one, and its largest force ended at 0.034 eV/Å. The relaxation and the second sampling of k took 144 min of wall time on 16 CPU cores. Far apart the two are cheapest at charges −1 and +1, where they cost (−14.371) + (0.209) + (15.143) + (0.183) = 1.164 eV, counting each one's difference and its correction. Two such point charges attract by 0.479 eV among their images and by 0.457 eV alone, so +0.022 eV is added to the pair's cell. Their binding energy is 1.164 − (0.902) = 0.26 ± 0.09 eV, where a positive value means that they attract. The error bar covers the k-points, the corrections and the three relaxations, and leaves out strain between images and the functional. An exchange adds and removes nothing, so the pair costs 0.90 eV under any conditions.

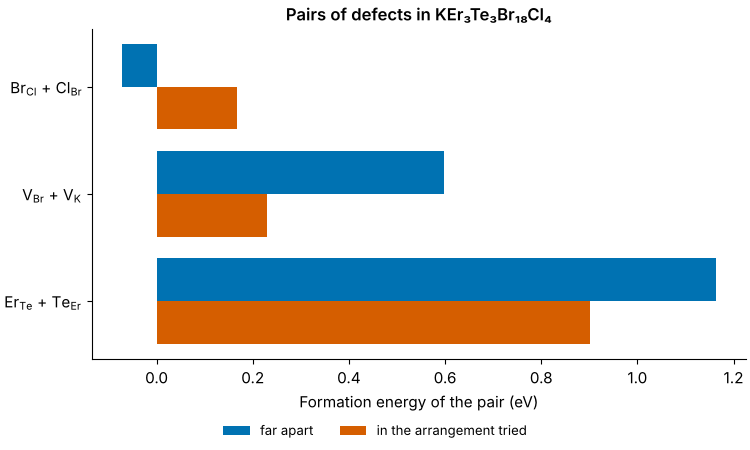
Each neutral pair's formation energy with its two defects far apart, and with the second on the nearest site of its kind to the first one's chosen site, which needn't be the closest pair in the crystal. The difference is their binding energy. A subscript is the site.

One arrangement of each pair was tried: the first defect on its chosen site, and the second on the nearest to that, which needn't be its own best. Another may bind more strongly.
